# Powder patterns and thermal motion: LuGa2W3, polymorph S2

DFT here is VASP in r²SCAN+rVV10.

LuGa2W3 is treated as an alloy, with no charges.

The phonons here are calculated in the learned interatomic potential that was used for the structure search.

A powder pattern is how a laboratory would recognise the phase. The lines' places follow from the cell by Bragg's law, λ = 2d sin θ, and their strengths from the structure factor F = Σ f·exp(−2π² g·U·g)·exp(2πi g·r), summed over the atoms. Here g is the reciprocal vector of length 1/d, r an atom's place, U its tensor of mean square displacements, and f its scattering strength. For X-rays f starts at the atomic number and falls with sin θ/λ, and for neutrons it's a fixed length, which doesn't grow with the atomic number. Both come from standard tables for neutral, natural atoms. The wavelength is set to λ = 1.5406 Å (copper Kα₁) throughout.

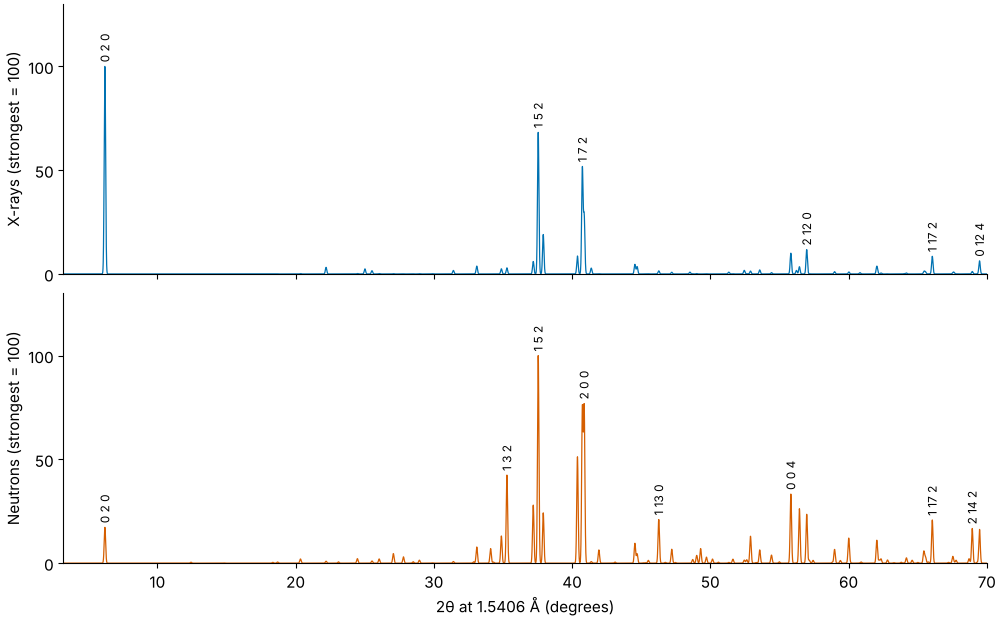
The calculated powder pattern of S2, for X-rays (top) and neutrons (bottom). Lines are given a full width of 0.12°, and some strong peaks are labelled, in the conventional cell of S2, by the reflection that adds the most at their top.

## Polymorph S2

DFT's static cell, in Cmcm, has a = 4.403, b = 28.376 and c = 6.568 Å, with α = 90.0°, β = 90.0° and γ = 90.0°. The thermal strain comes from the learned potential's phonons in twelve strained cells. To first order it is the elastic compliance times Σ E·γ/V, where E is a mode's energy with its zero-point part, γ its Grüneisen tensor and V the volume. At 300 K that gives 0.20%, 0.27% and 0.22% along a, b and c. The cell then has a = 4.412, b = 28.453 and c = 6.582 Å, with α = 90.0°, β = 90.0° and γ = 90.0°, which is 0.7% larger in volume. The fractional coordinates are left as DFT's.

### Thermal motion

An atom of mass m has U = Σ E·e·e*/(m·ω²), averaged over the mesh's wave vectors and summed over the branches, where E is a mode's energy with its zero-point part and e the atom's part of its eigenvector. These come from the learned potential's harmonic phonons, on a mesh of 16×10×4. A finite mesh misses a little of the longest waves' motion. At 300 K the distinct sites have the following, in Å², with B = 8π²U for the mean.

| Element and Wyckoff letter | x | y | z | Least U | Middle | Greatest | Mean U | B |
| --- | --- | --- | --- | --- | --- | --- | --- | --- |
| Ga f | 0.5000 | 0.8560 | 0.4970 | 0.0035 | 0.0052 | 0.0053 | 0.0047 | 0.37 |
| Ga f | 0.5000 | 0.7688 | 0.5450 | 0.0048 | 0.0061 | 0.0108 | 0.0072 | 0.57 |
| Lu c | 0.0000 | 0.8246 | 0.2500 | 0.0036 | 0.0055 | 0.0059 | 0.0050 | 0.39 |
| Lu c | 0.5000 | 0.6753 | 0.2500 | 0.0036 | 0.0046 | 0.0067 | 0.0050 | 0.39 |
| W b | 0.0000 | 0.5000 | 0.5000 | 0.0022 | 0.0022 | 0.0026 | 0.0023 | 0.18 |
| W f | 0.0000 | 0.9199 | 0.4998 | 0.0024 | 0.0028 | 0.0028 | 0.0027 | 0.21 |
| W c | 0.0000 | 0.0000 | 0.2500 | 0.0022 | 0.0027 | 0.0029 | 0.0026 | 0.21 |
| W c | 0.5000 | 0.9250 | 0.2500 | 0.0025 | 0.0026 | 0.0027 | 0.0026 | 0.21 |
| W c | 0.0000 | 0.5753 | 0.2500 | 0.0026 | 0.0027 | 0.0027 | 0.0027 | 0.21 |

| T (K) | Mean U of Ga | Mean U of Lu | Mean U of W |
| --- | --- | --- | --- |
| 0 | 0.0016 | 0.0010 | 0.0007 |
| 100 | 0.0024 | 0.0019 | 0.0010 |
| 200 | 0.0041 | 0.0034 | 0.0018 |
| 300 | 0.0060 | 0.0050 | 0.0026 |
| 400 | 0.0078 | 0.0066 | 0.0034 |
| 600 | 0.0116 | 0.0099 | 0.0051 |
| 900 | 0.0174 | 0.0148 | 0.0076 |

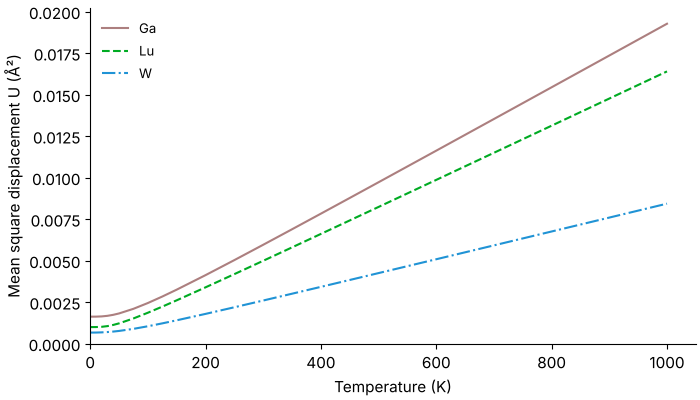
The harmonic mean square displacement along one direction in S2, averaged over directions and over each element's atoms. What remains at 0 K is zero-point motion.

### The strongest X-ray line, worked through

For 0 2 0, d = 14.2267 Å, so 2θ = 6.21° and sin θ/λ = 0.0351 per Å. Each element's sum is over its atoms in the calculated cell of 24, and holds their phases and thermal factors.

| Element | f (electrons) | Sum, real part | Imaginary part |
| --- | --- | --- | --- |
| Ga | 30.64 | −4.833 | 0.000 |
| Lu | 70.33 | −2.364 | 0.000 |
| W | 73.36 | 8.481 | 0.000 |

Adding f times each sum gives |F| = 307.8 electrons. The line's strength is |F|² times the number of equivalent reflections, 2, times the Lorentz and polarisation factor (1 + cos²2θ)/(sin²θ·cos θ) = 679.2. Neutrons have the same form without the factor 1 + cos²2θ.

### Lines

From 2θ = 3.1° to 70°, 66 distinct reflections reach 1% of the strongest for X-rays or for neutrons. Reflections that overlap are listed apart.

| h k l | d (Å) | 2θ (°) | Equivalents | X-ray F (electrons) | X-ray strength (strongest = 100) | Neutron F (fm) | Neutron strength (strongest = 100) |
| --- | --- | --- | --- | --- | --- | --- | --- |
| 0 2 0 | 14.2267 | 6.21 | 2 | 307.8 | 100.0 | 11.0 | 17.3 |
| 1 1 0 | 4.3597 | 20.35 | 4 | 32.2 | 0.2 | 8.6 | 2.0 |
| 1 3 0 | 4.0002 | 22.21 | 4 | 141.7 | 3.2 | 6.4 | 0.9 |
| 1 1 1 | 3.6347 | 24.47 | 8 | 28.6 | 0.2 | 7.6 | 2.2 |
| 0 8 0 | 3.5567 | 25.02 | 2 | 199.1 | 2.5 | 1.8 | 0.0 |
| 1 5 0 | 3.4867 | 25.53 | 4 | 114.7 | 1.6 | 7.8 | 1.1 |
| 1 3 1 | 3.4184 | 26.05 | 8 | 28.6 | 0.2 | 7.8 | 2.0 |
| 0 0 2 | 3.2910 | 27.07 | 2 | 57.6 | 0.2 | 24.3 | 4.6 |
| 0 2 2 | 3.2063 | 27.80 | 4 | 24.4 | 0.1 | 14.3 | 3.0 |
| 1 5 1 | 3.0811 | 28.96 | 8 | 26.1 | 0.1 | 7.2 | 1.4 |
| 0 10 0 | 2.8453 | 31.41 | 2 | 210.1 | 1.7 | 11.5 | 0.8 |
| 0 6 2 | 2.7037 | 33.11 | 4 | 235.9 | 3.8 | 27.0 | 7.8 |
| 1 1 2 | 2.6266 | 34.11 | 8 | 12.4 | 0.0 | 18.7 | 7.0 |
| 1 9 0 | 2.5698 | 34.89 | 4 | 202.2 | 2.5 | 36.8 | 13.1 |
| 1 3 2 | 2.5414 | 35.29 | 8 | 157.6 | 2.9 | 47.4 | 42.5 |
| 0 8 2 | 2.4156 | 37.19 | 4 | 337.5 | 6.0 | 57.1 | 28.0 |
| 1 5 2 | 2.3933 | 37.55 | 8 | 812.6 | 68.1 | 76.9 | 100.0 |
| 0 12 0 | 2.3711 | 37.92 | 2 | 866.8 | 19.0 | 76.4 | 24.3 |
| 1 11 0 | 2.2314 | 40.39 | 4 | 443.1 | 8.6 | 82.9 | 50.9 |
| 1 7 2 | 2.2128 | 40.74 | 8 | 768.0 | 50.8 | 71.0 | 73.7 |
| 2 0 0 | 2.2059 | 40.88 | 2 | 1135.8 | 27.6 | 143.0 | 74.2 |
| 2 2 0 | 2.1798 | 41.39 | 4 | 260.0 | 2.8 | 10.3 | 0.7 |
| 0 10 2 | 2.1524 | 41.94 | 4 | 48.7 | 0.1 | 30.4 | 6.4 |
| 0 14 0 | 2.0324 | 44.55 | 2 | 511.5 | 4.6 | 55.4 | 9.6 |
| 1 9 2 | 2.0254 | 44.71 | 8 | 224.9 | 3.5 | 19.1 | 4.5 |
| 0 6 3 | 1.9912 | 45.52 | 4 | 48.9 | 0.1 | 15.0 | 1.3 |
| 1 13 0 | 1.9607 | 46.27 | 4 | 198.3 | 1.3 | 53.9 | 17.0 |
| 1 1 3 | 1.9598 | 46.29 | 8 | 61.3 | 0.2 | 19.4 | 4.4 |
| 0 12 2 | 1.9238 | 47.21 | 4 | 138.6 | 0.6 | 19.7 | 2.2 |
| 1 3 3 | 1.9237 | 47.21 | 8 | 62.3 | 0.2 | 20.1 | 4.5 |
| 0 8 3 | 1.8673 | 48.73 | 4 | 55.1 | 0.1 | 18.1 | 1.8 |
| 1 5 3 | 1.8570 | 49.02 | 8 | 58.6 | 0.2 | 18.8 | 3.8 |
| 1 11 2 | 1.8469 | 49.30 | 8 | 2.8 | 0.0 | 25.9 | 7.0 |
| 2 0 2 | 1.8324 | 49.72 | 4 | 55.3 | 0.1 | 23.7 | 2.9 |
| 2 2 2 | 1.8173 | 50.16 | 8 | 24.6 | 0.0 | 13.9 | 2.0 |
| 1 7 3 | 1.7687 | 51.63 | 8 | 42.0 | 0.1 | 14.0 | 1.9 |
| 0 10 3 | 1.7375 | 52.64 | 4 | 56.6 | 0.1 | 18.6 | 1.6 |
| 0 14 2 | 1.7292 | 52.91 | 4 | 241.8 | 1.4 | 52.7 | 13.0 |
| 2 6 2 | 1.7092 | 53.57 | 8 | 203.9 | 1.9 | 26.5 | 6.4 |
| 1 13 2 | 1.6844 | 54.43 | 8 | 119.2 | 0.6 | 19.8 | 3.5 |
| 0 0 4 | 1.6455 | 55.83 | 2 | 973.3 | 10.0 | 124.7 | 33.3 |
| 0 2 4 | 1.6346 | 56.23 | 4 | 285.1 | 1.7 | 6.1 | 0.2 |
| 2 8 2 | 1.6289 | 56.45 | 8 | 290.7 | 3.5 | 55.8 | 26.3 |
| 2 12 0 | 1.6151 | 56.97 | 4 | 762.0 | 11.7 | 75.4 | 23.6 |
| 0 12 3 | 1.6104 | 57.15 | 4 | 54.4 | 0.1 | 18.7 | 1.4 |
| 0 4 4 | 1.6032 | 57.43 | 4 | 48.2 | 0.0 | 18.1 | 1.3 |
| 1 17 0 | 1.5649 | 58.98 | 4 | 100.6 | 0.2 | 19.8 | 1.5 |
| 0 16 2 | 1.5645 | 58.99 | 4 | 219.8 | 0.9 | 35.6 | 5.0 |
| 0 6 4 | 1.5546 | 59.41 | 4 | 17.7 | 0.0 | 18.2 | 1.3 |
| 2 10 2 | 1.5405 | 60.00 | 8 | 38.8 | 0.1 | 29.6 | 6.7 |
| 1 15 2 | 1.5401 | 60.02 | 8 | 155.9 | 0.9 | 26.5 | 5.4 |
| 2 14 0 | 1.4947 | 62.04 | 4 | 455.0 | 3.4 | 54.8 | 10.9 |
| 0 14 3 | 1.4910 | 62.21 | 4 | 52.7 | 0.0 | 19.8 | 1.4 |
| 1 5 4 | 1.4881 | 62.35 | 8 | 116.5 | 0.4 | 16.8 | 2.1 |
| 2 6 3 | 1.4781 | 62.82 | 8 | 41.7 | 0.1 | 14.6 | 1.5 |
| 2 12 2 | 1.4499 | 64.18 | 8 | 121.3 | 0.5 | 19.2 | 2.6 |
| 1 7 4 | 1.4415 | 64.60 | 8 | 13.6 | 0.0 | 14.3 | 1.4 |
| 2 8 3 | 1.4252 | 65.43 | 8 | 47.3 | 0.1 | 17.7 | 2.1 |
| 0 18 2 | 1.4249 | 65.45 | 4 | 201.6 | 0.6 | 32.4 | 3.5 |
| 0 20 0 | 1.4227 | 65.56 | 2 | 348.2 | 0.9 | 41.5 | 2.9 |
| 1 17 2 | 1.4133 | 66.06 | 8 | 541.0 | 8.5 | 55.9 | 20.9 |
| 1 9 4 | 1.3858 | 67.54 | 8 | 119.3 | 0.4 | 21.4 | 3.0 |
| 0 16 3 | 1.3815 | 67.78 | 4 | 56.1 | 0.0 | 20.8 | 1.4 |
| 2 10 3 | 1.3649 | 68.72 | 8 | 49.0 | 0.1 | 18.2 | 2.1 |
| 2 14 2 | 1.3609 | 68.95 | 8 | 211.8 | 1.2 | 51.6 | 16.7 |
| 0 12 4 | 1.3519 | 69.47 | 4 | 694.5 | 6.3 | 72.3 | 16.2 |

## Limits

Texture, absorption, anomalous scattering and diffuse scattering are left out.
